# Phonon polaritons: K3Na7Li8Si6O3F36, polymorph F1

The nominal charges in K3Na7Li8Si6O3F36 are K +1, Na +1, Li +1, Si +4, O -2 and F -1.

## Ordering F1-1 (P1)

It stands for 87% of the polymorph at 300 K. Its modes are its own, so what follows isn't averaged with other orderings.

The modes are from r²SCAN+rVV10, and the response to a field from r²SCAN, in our DFT code.

Light and a polar vibration of the same frequency mix into a phonon polariton. Its wave vector is k = 2πν√ε(ν), where ε(ν) is ε∞ plus each mode's S/(ν₀² − ν²). The strengths S follow from the Born charges and the modes, and are printed in the log of the infrared spectrum.

With ε∞ of 1.878, 1.876 and 1.877 along x, y and z, and without damping, these give the following. A dash marks a negative permittivity, at which no wave travels. Only the diagonal is used, which is approximate in a crystal of this low symmetry.

| cm⁻¹ | ε xx | ε yy | ε zz | k/2π along x, y, z's fields (cm⁻¹) |
| --- | --- | --- | --- | --- |
| 15.4 | 5.96 | 5.88 | 6.10 | 38 37 38 |
| 30.4 | 6.39 | 6.18 | 6.40 | 77 76 77 |
| 45.4 | 9.40 | 7.60 | 7.66 | 139 125 126 |
| 60.4 | 12.63 | 16.01 | 7.63 | 215 242 167 |
| 75.4 | 3.72 | 5.92 | 16.71 | 145 183 308 |
| 90.4 | 5.60 | 5.57 | 6.19 | 214 213 225 |
| 105.4 | 1.06 | -2.76 | -0.55 | 108 – – |
| 120.4 | 37.03 | 49.31 | 125.11 | 733 845 1347 |
| 135.4 | -2.28 | -8.86 | 1.44 | – – 163 |
| 150.4 | -0.30 | 4.98 | 3.81 | – 336 294 |
| 165.4 | 31.97 | 12.90 | 4.30 | 935 594 343 |
| 180.4 | 3.89 | 6.79 | 1.72 | 356 470 237 |
| 195.4 | 0.59 | 2.96 | -5.31 | 151 336 – |
| 210.4 | 2.83 | 4.36 | 2.68 | 354 439 345 |
| 225.4 | 1.91 | -3.02 | 2.97 | 312 – 388 |
| 240.4 | 1.66 | -1.39 | 2.49 | 309 – 379 |
| 255.4 | 3.20 | 2.14 | 39.71 | 457 373 1609 |
| 270.4 | 3.94 | 7.66 | 6.86 | 536 748 708 |
| 285.4 | 1.66 | 1.41 | -42.03 | 367 339 – |
| 300.4 | 4.40 | 5.55 | 2.26 | 630 707 451 |
| 315.4 | 2.92 | 2.90 | 4.31 | 539 537 655 |
| 330.4 | 4.28 | 3.08 | 2.35 | 684 580 506 |
| 345.4 | -0.88 | -9.55 | 1.44 | – – 415 |
| 360.4 | 4.52 | 5.37 | 4.09 | 766 835 729 |
| 375.4 | 2.87 | 0.10 | -1.45 | 636 119 – |
| 390.4 | 3.54 | 2.95 | -0.24 | 734 671 – |
| 405.4 | 1.41 | 4.96 | 1.51 | 481 903 498 |
| 420.4 | 4.64 | 2.63 | 6.03 | 905 681 1033 |
| 435.4 | 4.04 | 3.33 | -25.60 | 875 795 – |
| 450.4 | 37.01 | 25.20 | 12.52 | 2740 2261 1594 |
| 465.4 | 4.32 | 1.42 | 8.48 | 968 555 1355 |
| 480.4 | 5.61 | 7.23 | 6.18 | 1138 1292 1195 |
| 495.4 | 4.68 | -8.99 | -0.58 | 1072 – – |
| 510.4 | -8.08 | 0.65 | 1.20 | – 410 559 |
| 525.4 | -2.24 | -0.29 | 1.90 | – – 723 |
| 540.4 | 1.42 | -0.18 | 2.30 | 645 – 820 |
| 555.4 | -0.24 | 0.14 | 4.25 | – 208 1144 |
| 570.4 | -5.35 | -3.00 | -6.04 | – – – |
| 585.4 | 1.47 | 1.58 | 1.94 | 709 736 815 |
| 600.4 | 2.68 | 2.28 | 2.56 | 982 906 961 |
| 615.4 | 12.83 | 2.97 | 2.77 | 2204 1060 1025 |
| 630.4 | -0.27 | 2.27 | 2.76 | – 950 1048 |
| 645.4 | 0.02 | 2.55 | 0.54 | 94 1031 472 |
| 660.4 | 5.35 | 4.78 | 23.15 | 1528 1445 3177 |
| 675.4 | -14.82 | -13.87 | -86.65 | – – – |
| 690.4 | 3.42 | -2.04 | 1.46 | 1276 – 835 |
| 705.4 | -1.42 | -30.73 | -20.27 | – – – |
| 720.4 | -0.71 | -3.01 | -6.34 | – – – |
| 735.4 | 0.74 | -0.49 | -1.69 | 634 – – |
| 750.4 | 1.04 | 1.37 | -0.30 | 764 878 – |
| 765.4 | 0.31 | -1.41 | -0.50 | 425 – – |
| 780.4 | 0.68 | -0.15 | -0.07 | 646 – – |
| 795.4 | 0.95 | 0.50 | 0.21 | 773 565 365 |
| 810.4 | 1.00 | 0.15 | 0.41 | 811 312 521 |
| 825.4 | 1.17 | 0.50 | 0.57 | 892 583 624 |
| 840.4 | 1.30 | 0.68 | 0.70 | 958 694 703 |
| 855.4 | 1.42 | 0.82 | 0.81 | 1020 775 768 |
| 870.4 | 1.55 | 0.94 | 0.90 | 1083 843 825 |
| 885.4 | 1.69 | 1.05 | 0.98 | 1151 905 877 |
| 900.4 | 1.87 | 1.15 | 1.06 | 1231 966 925 |
| 915.4 | 2.13 | 1.27 | 1.13 | 1337 1033 972 |
| 930.4 | 2.67 | 1.46 | 1.20 | 1521 1126 1019 |
| 945.4 | 6.32 | 2.48 | 1.30 | 2377 1488 1080 |
| 960.4 | 0.56 | 1.00 | 1.35 | 722 959 1115 |
| 975.4 | 2.34 | 1.56 | 1.53 | 1491 1218 1205 |
| 990.4 | -15.16 | -5.16 | -0.50 | – – – |
| 1005.4 | 4.77 | 1.40 | 3.19 | 2196 1191 1797 |
| 1020.4 | -0.47 | 0.87 | 0.77 | – 952 896 |
| 1035.4 | 0.37 | 1.06 | 1.07 | 628 1065 1071 |
| 1050.4 | 0.68 | 1.15 | 1.18 | 867 1126 1140 |
| 1065.4 | 0.86 | 1.21 | 1.24 | 988 1172 1187 |
| 1080.4 | 0.98 | 1.26 | 1.29 | 1070 1211 1226 |
| 1095.4 | 1.07 | 1.29 | 1.32 | 1132 1247 1260 |
| 1110.4 | 1.14 | 1.33 | 1.35 | 1184 1279 1292 |
| 1125.4 | 1.19 | 1.35 | 1.38 | 1229 1310 1321 |
| 1140.4 | 1.24 | 1.38 | 1.40 | 1269 1339 1350 |
| 1155.4 | 1.28 | 1.40 | 1.42 | 1306 1368 1378 |
| 1170.4 | 1.31 | 1.42 | 1.44 | 1341 1396 1405 |
| 1185.4 | 1.34 | 1.44 | 1.46 | 1373 1423 1431 |
| 1200.4 | 1.37 | 1.46 | 1.47 | 1405 1449 1457 |
| 1215.4 | 1.39 | 1.47 | 1.49 | 1435 1475 1483 |
| 1230.4 | 1.41 | 1.49 | 1.50 | 1464 1501 1508 |
| 1245.4 | 1.43 | 1.50 | 1.51 | 1492 1526 1533 |
| 1260.4 | 1.45 | 1.51 | 1.53 | 1519 1551 1557 |
| 1275.4 | 1.47 | 1.53 | 1.54 | 1546 1575 1582 |

Where some of the whole tensor's principal values are negative and others positive the crystal is hyperbolic, and guides light on cones. These are the ranges over which the number of negative values stays the same, leaving out those narrower than 3 cm⁻¹:

| From (cm⁻¹) | To (cm⁻¹) | Signs |
| --- | --- | --- |
| 82 | 86 | one principal value negative |
| 121 | 125 | one principal value negative |
| 168 | 171 | one principal value negative |
| 183 | 187 | one principal value negative |
| 191 | 194 | one principal value negative |
| 198 | 202 | one principal value negative |
| 202 | 205 | one principal value negative |
| 228 | 232 | one principal value negative |
| 308 | 313 | one principal value negative |
| 344 | 348 | one principal value negative |
| 354 | 357 | one principal value negative |
| 372 | 376 | one principal value negative |
| 416 | 419 | one principal value negative |
| 428 | 434 | one principal value negative |
| 489 | 493 | one principal value negative |
| 493 | 496 | two negative |
| 510 | 515 | one principal value negative |
| 517 | 521 | one principal value negative |
| 524 | 529 | one principal value negative |
| 536 | 541 | one principal value negative |
| 542 | 546 | one principal value negative |
| 549 | 561 | one principal value negative |
| 570 | 579 | one principal value negative |
| 628 | 632 | one principal value negative |
| 636 | 641 | one principal value negative |
| 641 | 645 | two negative |
| 661 | 666 | one principal value negative |
| 675 | 684 | one principal value negative |
| 686 | 697 | one principal value negative |
| 697 | 705 | two negative |
| 706 | 709 | two negative |
| 713 | 719 | all three negative |
| 719 | 730 | two negative |
| 731 | 735 | all three negative |
| 739 | 747 | two negative |
| 747 | 753 | one principal value negative |
| 754 | 760 | two negative |
| 762 | 771 | two negative |
| 771 | 779 | two negative |
| 779 | 790 | one principal value negative |
| 802 | 809 | one principal value negative |
| 950 | 965 | one principal value negative |
| 989 | 1003 | one principal value negative |
| 1008 | 1030 | one principal value negative |

A flat face binds a surface polariton near where ε rises through −1, and a small sphere resonates where it rises through −2. Taking each axis as if it were isotropic, and leaving out crossings that lie within 1 cm⁻¹ of a mode with strength along that axis:

| Axis | ε = −1 (cm⁻¹) | ε = −2 (cm⁻¹) |
| --- | --- | --- |
| x | 74, 146, 155, 170, 176, 186, 193, 220, 310, 345, 399, 442, 495, 506, 514, 518, 527, 531, 554, 573, 622, 629, 663, 677, 703, 719, 734, 738, 955, 995, 1017 | 146, 169, 176, 185, 192, 309, 399, 495, 506, 514, 517, 522, 526, 553, 572, 622, 628, 639, 662, 676, 702, 717, 732, 954, 994, 1014 |
| y | 66, 85, 199, 226, 230, 241, 252, 265, 364, 374, 410, 418, 430, 463, 499, 517, 525, 539, 552, 571, 691, 701, 710, 728, 735, 738, 758, 767, 804, 952, 992 | 85, 199, 226, 229, 240, 264, 364, 373, 410, 418, 430, 507, 516, 525, 538, 551, 571, 690, 700, 709, 724, 732, 757, 764, 951, 991 |
| z | 114, 123, 134, 161, 165, 179, 196, 278, 281, 329, 334, 356, 368, 390, 432, 445, 492, 495, 531, 562, 565, 573, 644, 665, 707, 745, 758, 1011 | 114, 123, 161, 164, 196, 278, 280, 329, 334, 356, 368, 390, 431, 445, 491, 522, 530, 562, 565, 572, 644, 664, 682, 707, 734, 1010 |

With a break of under 0.5 cm⁻¹ taken as none, the widest band in which ε is under −1 is 1008.1–1016.8 cm⁻¹ along x, 711.6–728.0 cm⁻¹ along y and 712.8–745.4 cm⁻¹ along z. Such a band can end within 1 cm⁻¹ of a mode, and so at a crossing that the table leaves out.

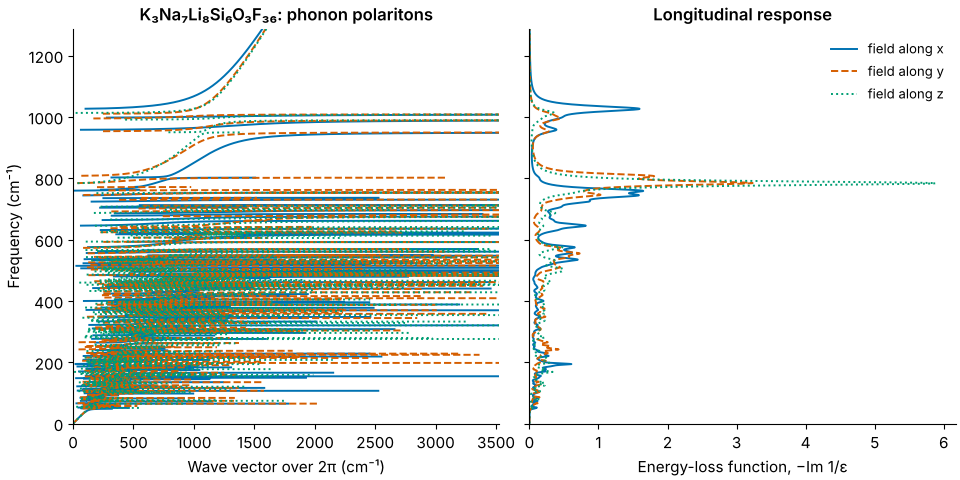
Left: the dispersion of light in ordering F1-1 (P1), without damping, for a field along each Cartesian axis. No wave travels where a curve is missing. Right: the energy-loss function with the assumed widths, which peaks at the longitudinal frequencies.

The widest ranges over which it is hyperbolic without a break, on a grid with steps of 0.21 cm⁻¹, are 739–790, 489–532 and 549–579 cm⁻¹.

## Ordering F1-6 (P1)

It stands for 13% of the polymorph at 300 K. Its modes are its own, so what follows isn't averaged with other orderings.

The modes are from r²SCAN+rVV10, and the response to a field from r²SCAN, in our DFT code.

Light and a polar vibration of the same frequency mix into a phonon polariton. Its wave vector is k = 2πν√ε(ν), where ε(ν) is ε∞ plus each mode's S/(ν₀² − ν²). The strengths S follow from the Born charges and the modes, and are printed in the log of the infrared spectrum.

With ε∞ of 1.877, 1.875 and 1.877 along x, y and z, and without damping, these give the following. A dash marks a negative permittivity, at which no wave travels. Only the diagonal is used, which is approximate in a crystal of this low symmetry.

| cm⁻¹ | ε xx | ε yy | ε zz | k/2π along x, y, z's fields (cm⁻¹) |
| --- | --- | --- | --- | --- |
| 15.4 | 5.76 | 5.71 | 5.66 | 37 37 37 |
| 30.4 | 6.07 | 5.96 | 5.84 | 75 74 73 |
| 45.4 | 7.05 | 6.80 | 6.39 | 121 118 115 |
| 60.4 | -2.54 | 4.77 | 6.42 | – 132 153 |
| 75.4 | 2.14 | 2.39 | 5.32 | 110 117 174 |
| 90.4 | 9.49 | 4.78 | 2.35 | 279 198 139 |
| 105.4 | 54.95 | 11.10 | 18.33 | 781 351 451 |
| 120.4 | 2.19 | 6.41 | 2.26 | 178 305 181 |
| 135.4 | 6.21 | 2.66 | 4.30 | 337 221 281 |
| 150.4 | 23.23 | 5.69 | 8.02 | 725 359 426 |
| 165.4 | 5.43 | -7.75 | -51.10 | 385 – – |
| 180.4 | -13.63 | -2.27 | -1.98 | – – – |
| 195.4 | -36.27 | 4.76 | -15.63 | – 426 – |
| 210.4 | 2.40 | 5.85 | 2.78 | 326 509 351 |
| 225.4 | 3.66 | 13.96 | 10.96 | 431 842 746 |
| 240.4 | 2.00 | -13.38 | 3.86 | 340 – 472 |
| 255.4 | 22.88 | 9.60 | 4.77 | 1222 791 558 |
| 270.4 | 4.96 | 2.33 | 8.03 | 602 413 766 |
| 285.4 | 3.19 | 2.89 | 2.07 | 509 485 410 |
| 300.4 | 3.54 | 3.11 | 2.72 | 565 530 496 |
| 315.4 | 49.32 | 5.38 | 89.40 | 2215 731 2982 |
| 330.4 | 2.71 | 2.38 | 5.62 | 544 510 783 |
| 345.4 | 5.02 | 3.14 | -3.17 | 774 612 – |
| 360.4 | 3.67 | -7.07 | -7.27 | 690 – – |
| 375.4 | -11.59 | -9.43 | -0.89 | – – – |
| 390.4 | 5.16 | 10.22 | 10.76 | 886 1248 1281 |
| 405.4 | 5.07 | 2.53 | 3.30 | 913 645 736 |
| 420.4 | -55.45 | -2.64 | -0.38 | – – – |
| 435.4 | 2.49 | -0.89 | 2.06 | 687 – 624 |
| 450.4 | 6.06 | -6.52 | 56.44 | 1109 – 3384 |
| 465.4 | 7.74 | 8.78 | 3.30 | 1295 1379 845 |
| 480.4 | 12.07 | 4.14 | 7.49 | 1669 978 1315 |
| 495.4 | 4.67 | 1.31 | -33.54 | 1070 567 – |
| 510.4 | 0.86 | 2.60 | -1.69 | 475 823 – |
| 525.4 | 12.51 | 10.21 | 4.20 | 1858 1679 1077 |
| 540.4 | -0.47 | -1.14 | 1.24 | – – 601 |
| 555.4 | -3.49 | 0.35 | 1.55 | – 330 691 |
| 570.4 | 1.01 | 1.54 | 0.36 | 574 709 342 |
| 585.4 | 0.75 | 2.60 | 2.01 | 506 944 829 |
| 600.4 | 3.48 | 4.28 | 2.52 | 1121 1242 952 |
| 615.4 | -327.72 | -119.52 | -45.32 | – – – |
| 630.4 | -0.81 | 2.87 | 3.74 | – 1068 1219 |
| 645.4 | 0.60 | 3.51 | 3.49 | 500 1208 1205 |
| 660.4 | 3.01 | 6.47 | 6.93 | 1146 1680 1739 |
| 675.4 | 925.32 | 2976.09 | 1254.59 | 20545 36845 23923 |
| 690.4 | 0.42 | -2.21 | 3.01 | 449 – 1197 |
| 705.4 | -5.65 | -6.96 | -8.07 | – – – |
| 720.4 | -1.67 | -10.28 | -38.12 | – – – |
| 735.4 | -0.44 | -0.80 | -3.39 | – – – |
| 750.4 | 0.48 | 0.31 | -1.75 | 519 417 – |
| 765.4 | 0.13 | -1.83 | -0.68 | 276 – – |
| 780.4 | 0.70 | -1.50 | -0.36 | 652 – – |
| 795.4 | 0.98 | 0.14 | 0.10 | 787 298 253 |
| 810.4 | 1.07 | 0.41 | 0.34 | 839 521 470 |
| 825.4 | 1.23 | 0.61 | 0.51 | 916 645 591 |
| 840.4 | 1.36 | 0.76 | 0.65 | 980 732 679 |
| 855.4 | 1.49 | 0.88 | 0.77 | 1042 803 750 |
| 870.4 | 1.62 | 0.99 | 0.87 | 1109 868 811 |
| 885.4 | 1.80 | 1.10 | 0.96 | 1187 931 866 |
| 900.4 | 2.05 | 1.23 | 1.04 | 1290 999 917 |
| 915.4 | 2.59 | 1.43 | 1.12 | 1473 1094 968 |
| 930.4 | 6.46 | 2.56 | 1.25 | 2366 1489 1041 |
| 945.4 | 0.67 | 1.00 | 1.26 | 774 944 1063 |
| 960.4 | 3.67 | 2.02 | 1.67 | 1840 1365 1241 |
| 975.4 | -0.51 | 0.54 | 0.98 | – 714 963 |
| 990.4 | 0.68 | 0.97 | 1.19 | 819 974 1082 |
| 1005.4 | 1.09 | 1.11 | 1.29 | 1048 1059 1141 |
| 1020.4 | 1.39 | 1.20 | 1.37 | 1203 1120 1196 |
| 1035.4 | 1.81 | 1.30 | 1.50 | 1395 1180 1269 |
| 1050.4 | 3.60 | 1.55 | 2.04 | 1992 1309 1499 |
| 1065.4 | -0.82 | 1.04 | 0.75 | – 1084 920 |
| 1080.4 | 0.53 | 1.23 | 1.15 | 786 1197 1159 |
| 1095.4 | 0.85 | 1.29 | 1.26 | 1010 1244 1228 |
| 1110.4 | 1.01 | 1.33 | 1.31 | 1115 1280 1272 |
| 1125.4 | 1.11 | 1.36 | 1.35 | 1184 1312 1308 |
| 1140.4 | 1.18 | 1.39 | 1.38 | 1238 1342 1341 |
| 1155.4 | 1.23 | 1.41 | 1.41 | 1283 1371 1371 |
| 1170.4 | 1.28 | 1.43 | 1.43 | 1323 1399 1399 |
| 1185.4 | 1.31 | 1.45 | 1.45 | 1359 1426 1427 |
| 1200.4 | 1.35 | 1.46 | 1.47 | 1393 1452 1453 |
| 1215.4 | 1.37 | 1.48 | 1.48 | 1425 1478 1480 |
| 1230.4 | 1.40 | 1.49 | 1.50 | 1455 1503 1505 |
| 1245.4 | 1.42 | 1.51 | 1.51 | 1485 1528 1530 |
| 1260.4 | 1.44 | 1.52 | 1.52 | 1513 1553 1555 |
| 1275.4 | 1.46 | 1.53 | 1.53 | 1541 1577 1580 |
| 1290.4 | 1.48 | 1.54 | 1.55 | 1568 1602 1604 |
| 1305.4 | 1.49 | 1.55 | 1.56 | 1594 1626 1628 |
| 1320.4 | 1.51 | 1.56 | 1.57 | 1620 1650 1652 |
| 1335.4 | 1.52 | 1.57 | 1.58 | 1646 1673 1676 |

Where some of the whole tensor's principal values are negative and others positive the crystal is hyperbolic, and guides light on cones. These are the ranges over which the number of negative values stays the same, leaving out those narrower than 3 cm⁻¹:

| From (cm⁻¹) | To (cm⁻¹) | Signs |
| --- | --- | --- |
| 70 | 74 | one principal value negative |
| 168 | 172 | one principal value negative |
| 180 | 184 | one principal value negative |
| 195 | 199 | one principal value negative |
| 252 | 258 | one principal value negative |
| 279 | 282 | one principal value negative |
| 343 | 348 | one principal value negative |
| 356 | 363 | one principal value negative |
| 392 | 395 | one principal value negative |
| 399 | 402 | one principal value negative |
| 403 | 407 | one principal value negative |
| 420 | 426 | one principal value negative |
| 428 | 432 | one principal value negative |
| 472 | 475 | one principal value negative |
| 486 | 489 | one principal value negative |
| 490 | 495 | one principal value negative |
| 497 | 502 | one principal value negative |
| 505 | 510 | two negative |
| 514 | 517 | one principal value negative |
| 530 | 536 | one principal value negative |
| 540 | 546 | one principal value negative |
| 553 | 561 | one principal value negative |
| 563 | 573 | one principal value negative |
| 580 | 584 | one principal value negative |
| 609 | 612 | one principal value negative |
| 616 | 621 | one principal value negative |
| 624 | 632 | one principal value negative |
| 637 | 643 | one principal value negative |
| 667 | 675 | one principal value negative |
| 676 | 681 | one principal value negative |
| 681 | 687 | two negative |
| 690 | 694 | one principal value negative |
| 694 | 700 | two negative |
| 705 | 713 | two negative |
| 713 | 716 | one principal value negative |
| 720 | 724 | all three negative |
| 724 | 732 | two negative |
| 732 | 735 | all three negative |
| 736 | 742 | two negative |
| 742 | 749 | two negative |
| 749 | 755 | one principal value negative |
| 755 | 762 | two negative |
| 764 | 771 | two negative |
| 772 | 779 | one principal value negative |
| 779 | 790 | two negative |
| 934 | 950 | one principal value negative |
| 966 | 983 | one principal value negative |
| 1057 | 1075 | one principal value negative |

A flat face binds a surface polariton near where ε rises through −1, and a small sphere resonates where it rises through −2. Taking each axis as if it were isotropic, and leaving out crossings that lie within 1 cm⁻¹ of a mode with strength along that axis:

| Axis | ε = −1 (cm⁻¹) | ε = −2 (cm⁻¹) |
| --- | --- | --- |
| x | 68, 154, 158, 182, 186, 198, 376, 411, 425, 487, 491, 499, 509, 528, 534, 558, 564, 583, 610, 618, 630, 639, 669, 684, 710, 722, 734, 940, 973, 1065 | 68, 154, 181, 185, 198, 411, 424, 491, 499, 508, 527, 534, 557, 582, 617, 629, 638, 669, 680, 682, 708, 938, 971, 1062 |
| y | 72, 234, 244, 254, 275, 325, 361, 393, 400, 435, 447, 514, 532, 541, 554, 610, 616, 679, 691, 698, 714, 731, 734, 744, 757, 767, 781, 936, 969 | 72, 233, 254, 325, 393, 431, 435, 446, 493, 528, 540, 679, 691, 697, 712, 726, 756, 765, 780, 936, 968 |
| z | 89, 127, 154, 172, 185, 197, 244, 281, 347, 362, 394, 411, 434, 455, 461, 498, 511, 521, 527, 548, 567, 669, 678, 686, 698, 708, 730, 740, 759, 967, 1059 | 89, 126, 153, 196, 281, 346, 361, 394, 411, 433, 452, 455, 497, 510, 566, 669, 678, 686, 697, 707, 729, 738, 749, 1059 |

With a break of under 0.5 cm⁻¹ taken as none, the widest band in which ε is under −1 is 1057.1–1064.7 cm⁻¹ along x, 702.5–713.7 cm⁻¹ along y and 742.2–759.2 cm⁻¹ along z. Such a band can end within 1 cm⁻¹ of a mode, and so at a crossing that the table leaves out.

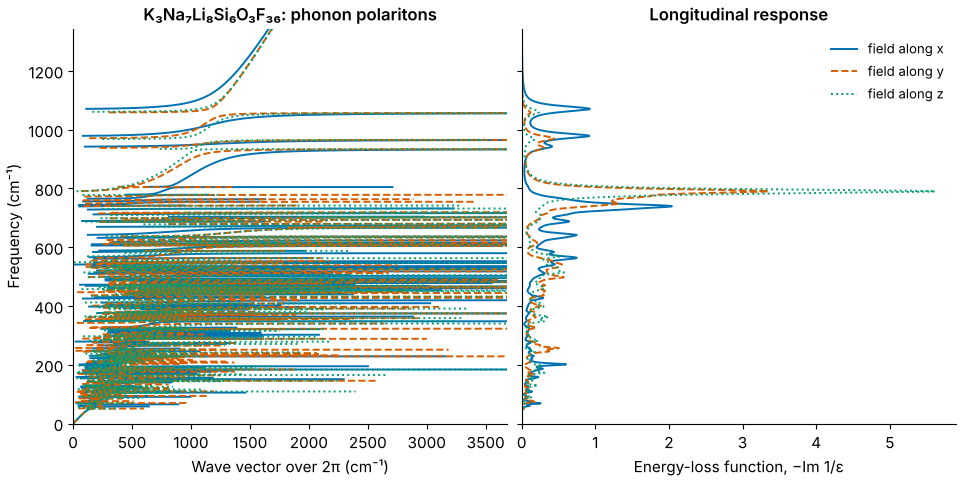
Left: the dispersion of light in ordering F1-6 (P1), without damping, for a field along each Cartesian axis. No wave travels where a curve is missing. Right: the energy-loss function with the assumed widths, which peaks at the longitudinal frequencies.

The widest ranges over which it is hyperbolic without a break, on a grid with steps of 0.22 cm⁻¹, are 736–792, 667–704 and 1057–1075 cm⁻¹.
